# Powder patterns and thermal motion: Na4SrTe2F2, polymorph F1

DFT here is VASP in r²SCAN+rVV10.

The nominal charges in Na4SrTe2F2 are Na +1, Sr +2, Te -2 and F -1.

The phonons here are calculated in the learned interatomic potential that was used for the structure search.

A powder pattern is how a laboratory would recognise the phase. The lines' places follow from the cell by Bragg's law, λ = 2d sin θ, and their strengths from the structure factor F = Σ f·exp(−2π² g·U·g)·exp(2πi g·r), summed over the atoms. Here g is the reciprocal vector of length 1/d, r an atom's place, U its tensor of mean square displacements, and f its scattering strength. For X-rays f starts at the atomic number and falls with sin θ/λ, and for neutrons it's a fixed length, which doesn't grow with the atomic number. Both come from standard tables for neutral, natural atoms. The wavelength is set to λ = 1.5406 Å (copper Kα₁) throughout.

Polymorph F1's values are those of ordering F1-1 (Cmcm, 18 atoms) alone. It stands for 100% of the weight at 300 K, which is its own and that of any other orderings that weren't calculated and are assigned to it. It is periodic, so disorder among the sites isn't included.

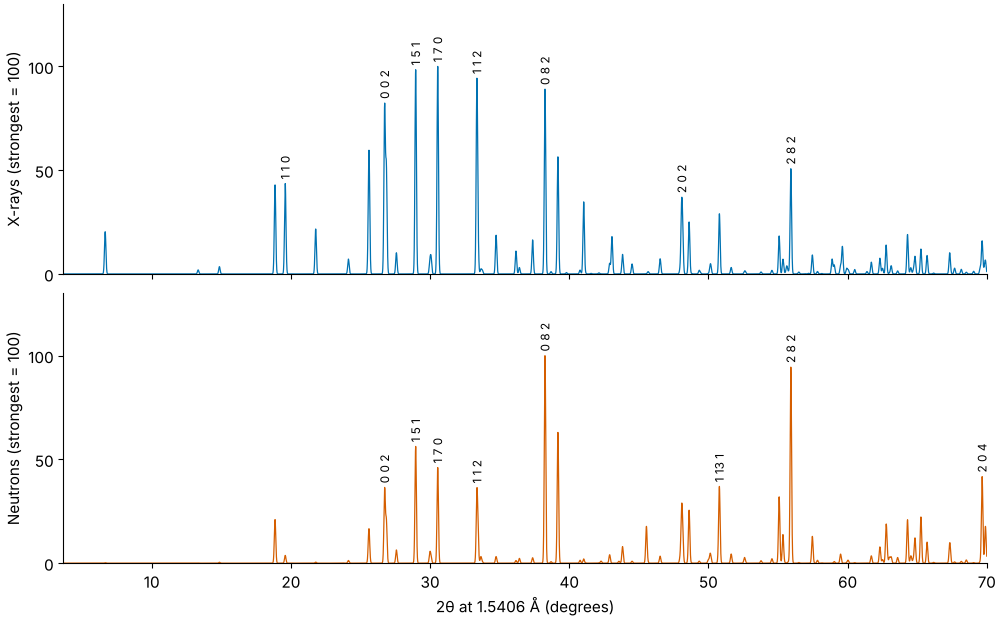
The calculated powder pattern of F1, for X-rays (top) and neutrons (bottom). Lines are given a full width of 0.12°, and some strong peaks are labelled, in the conventional cell of F1, by the reflection that adds the most at their top.

## Polymorph F1

DFT's static cell, in Cmcm, has a = 4.560, b = 26.261 and c = 6.612 Å, with α = 90.0°, β = 90.0° and γ = 90.0°. The thermal strain comes from the learned potential's phonons in twelve strained cells. To first order it is the elastic compliance times Σ E·γ/V, where E is a mode's energy with its zero-point part, γ its Grüneisen tensor and V the volume. At 300 K that gives 0.76%, 1.04% and 0.79% along a, b and c. The cell then has a = 4.594, b = 26.534 and c = 6.664 Å, with α = 90.0°, β = 90.0° and γ = 90.0°, which is 2.6% larger in volume. The fractional coordinates are left as DFT's.

### Thermal motion

An atom of mass m has U = Σ E·e·e*/(m·ω²), averaged over the mesh's wave vectors and summed over the branches, where E is a mode's energy with its zero-point part and e the atom's part of its eigenvector. These come from the learned potential's harmonic phonons, on a mesh of 16×10×6. A finite mesh misses a little of the longest waves' motion. At 300 K the distinct sites have the following, in Å², with B = 8π²U for the mean.

| Element and Wyckoff letter | x | y | z | Least U | Middle | Greatest | Mean U | B |
| --- | --- | --- | --- | --- | --- | --- | --- | --- |
| F c | 0.0000 | 0.6793 | 0.7500 | 0.0117 | 0.0125 | 0.0143 | 0.0128 | 1.01 |
| F c | 0.5000 | 0.9378 | 0.7500 | 0.0112 | 0.0124 | 0.0131 | 0.0122 | 0.97 |
| Na f | 0.0000 | 0.6240 | 0.4977 | 0.0116 | 0.0212 | 0.0226 | 0.0184 | 1.46 |
| Na c | 0.0000 | 0.9387 | 0.7500 | 0.0108 | 0.0232 | 0.0239 | 0.0193 | 1.52 |
| Na b | 0.5000 | 0.0000 | 0.5000 | 0.0127 | 0.0204 | 0.0215 | 0.0182 | 1.44 |
| Sr c | 0.5000 | 0.7130 | 0.7500 | 0.0090 | 0.0105 | 0.0167 | 0.0120 | 0.95 |
| Te c | 0.0000 | 0.9367 | 0.2500 | 0.0100 | 0.0112 | 0.0142 | 0.0118 | 0.93 |
| Te c | 0.0000 | 0.8124 | 0.7500 | 0.0097 | 0.0113 | 0.0117 | 0.0109 | 0.86 |

| T (K) | Mean U of F | Mean U of Na | Mean U of Sr | Mean U of Te |
| --- | --- | --- | --- | --- |
| 0 | 0.0043 | 0.0050 | 0.0021 | 0.0017 |
| 100 | 0.0057 | 0.0076 | 0.0044 | 0.0041 |
| 200 | 0.0089 | 0.0129 | 0.0082 | 0.0076 |
| 300 | 0.0125 | 0.0186 | 0.0120 | 0.0113 |
| 400 | 0.0163 | 0.0245 | 0.0160 | 0.0151 |
| 600 | 0.0240 | 0.0363 | 0.0239 | 0.0225 |
| 900 | 0.0358 | 0.0542 | 0.0357 | 0.0337 |

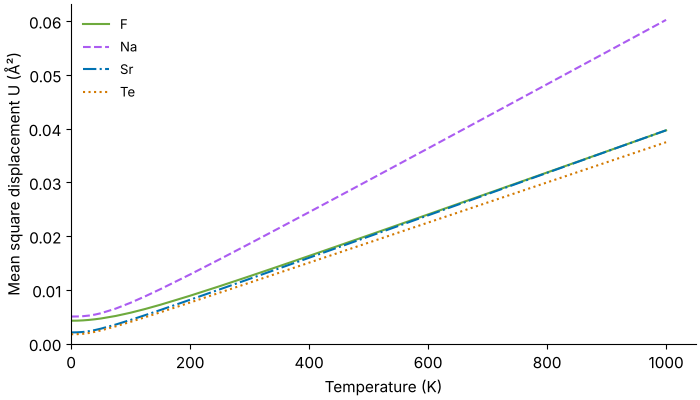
The harmonic mean square displacement along one direction in F1, averaged over directions and over each element's atoms. What remains at 0 K is zero-point motion.

### The strongest X-ray line, worked through

For 1 7 0, d = 2.9239 Å, so 2θ = 30.55° and sin θ/λ = 0.1710 per Å. Each element's sum is over its atoms in the calculated cell of 18, and holds their phases and thermal factors.

| Element | f (electrons) | Sum, real part | Imaginary part |
| --- | --- | --- | --- |
| F | 7.21 | 1.846 | 0.000 |
| Na | 8.73 | −6.232 | 0.000 |
| Sr | 31.24 | −1.936 | 0.000 |
| Te | 43.46 | −2.571 | 0.000 |

Adding f times each sum gives |F| = 213.3 electrons. The line's strength is |F|² times the number of equivalent reflections, 4, times the Lorentz and polarisation factor (1 + cos²2θ)/(sin²θ·cos θ) = 26.0. Neutrons have the same form without the factor 1 + cos²2θ.

### Lines

From 2θ = 3.1° to 70°, 93 distinct reflections reach 1% of the strongest for X-rays or for neutrons. Reflections that overlap are listed apart.

| h k l | d (Å) | 2θ (°) | Equivalents | X-ray F (electrons) | X-ray strength (strongest = 100) | Neutron F (fm) | Neutron strength (strongest = 100) |
| --- | --- | --- | --- | --- | --- | --- | --- |
| 0 2 0 | 13.2671 | 6.66 | 2 | 28.6 | 20.4 | 0.9 | 0.2 |
| 0 4 0 | 6.6336 | 13.34 | 2 | 17.8 | 1.9 | 1.1 | 0.1 |
| 0 2 1 | 5.9550 | 14.86 | 4 | 18.9 | 3.5 | 1.9 | 0.4 |
| 0 4 1 | 4.7013 | 18.86 | 4 | 84.2 | 42.9 | 17.3 | 21.0 |
| 1 1 0 | 4.5270 | 19.59 | 4 | 88.3 | 43.6 | 7.6 | 3.7 |
| 1 3 0 | 4.0771 | 21.78 | 4 | 69.5 | 21.7 | 3.1 | 0.5 |
| 0 6 1 | 3.6848 | 24.13 | 4 | 44.4 | 7.2 | 5.4 | 1.3 |
| 1 3 1 | 3.4778 | 25.59 | 8 | 69.3 | 30.7 | 10.8 | 9.1 |
| 1 5 0 | 3.4735 | 25.63 | 4 | 100.1 | 32.0 | 14.6 | 8.3 |
| 0 0 2 | 3.3320 | 26.73 | 2 | 233.5 | 79.6 | 44.5 | 35.4 |
| 0 8 0 | 3.3168 | 26.86 | 2 | 185.9 | 49.9 | 33.5 | 20.0 |
| 0 2 2 | 3.2316 | 27.58 | 4 | 61.1 | 10.2 | 13.7 | 6.4 |
| 1 5 1 | 3.0802 | 28.96 | 8 | 141.3 | 98.4 | 30.2 | 56.2 |
| 0 4 2 | 2.9775 | 29.99 | 4 | 49.8 | 5.7 | 13.0 | 4.9 |
| 0 8 1 | 2.9693 | 30.07 | 4 | 56.7 | 7.3 | 9.6 | 2.6 |
| 1 7 0 | 2.9239 | 30.55 | 4 | 213.3 | 100.0 | 40.7 | 46.0 |
| 1 1 2 | 2.6835 | 33.36 | 8 | 157.4 | 90.1 | 26.2 | 32.3 |
| 1 7 1 | 2.6775 | 33.44 | 8 | 59.2 | 12.7 | 15.4 | 11.1 |
| 0 6 2 | 2.6612 | 33.65 | 4 | 35.1 | 2.2 | 11.5 | 3.1 |
| 0 10 0 | 2.6534 | 33.75 | 2 | 43.3 | 1.7 | 7.3 | 0.6 |
| 1 3 2 | 2.5800 | 34.74 | 8 | 74.9 | 18.7 | 8.5 | 3.2 |
| 1 9 0 | 2.4813 | 36.17 | 4 | 85.1 | 11.0 | 7.8 | 1.2 |
| 0 10 1 | 2.4652 | 36.42 | 4 | 45.3 | 3.1 | 10.7 | 2.3 |
| 1 5 2 | 2.4045 | 37.37 | 8 | 76.1 | 16.4 | 8.2 | 2.6 |
| 0 8 2 | 2.3507 | 38.26 | 4 | 257.3 | 89.1 | 73.8 | 100.0 |
| 1 9 1 | 2.3253 | 38.69 | 8 | 20.6 | 1.1 | 4.4 | 0.7 |
| 2 0 0 | 2.2972 | 39.18 | 2 | 297.3 | 56.4 | 84.6 | 62.9 |
| 0 12 0 | 2.2112 | 40.77 | 2 | 56.2 | 1.8 | 13.0 | 1.4 |
| 1 7 2 | 2.1977 | 41.04 | 8 | 122.8 | 34.7 | 7.9 | 2.0 |
| 0 4 3 | 2.1064 | 42.90 | 4 | 69.8 | 5.1 | 16.5 | 4.1 |
| 0 12 1 | 2.0987 | 43.07 | 4 | 131.9 | 18.0 | 0.4 | 0.0 |
| 2 4 1 | 2.0640 | 43.83 | 8 | 68.9 | 9.4 | 16.6 | 8.0 |
| 1 11 1 | 2.0338 | 44.51 | 8 | 50.1 | 4.8 | 5.7 | 0.9 |
| 1 9 2 | 1.9901 | 45.54 | 8 | 8.2 | 0.1 | 25.6 | 17.7 |
| 0 6 3 | 1.9850 | 45.67 | 4 | 35.2 | 1.1 | 4.5 | 0.3 |
| 1 3 3 | 1.9506 | 46.52 | 8 | 54.7 | 5.2 | 10.3 | 2.7 |
| 2 6 1 | 1.9494 | 46.55 | 8 | 37.3 | 2.4 | 5.4 | 0.7 |
| 0 14 0 | 1.8953 | 47.96 | 2 | 68.4 | 1.9 | 19.3 | 2.3 |
| 2 0 2 | 1.8913 | 48.07 | 4 | 189.5 | 29.0 | 43.5 | 23.2 |
| 2 8 0 | 1.8885 | 48.15 | 4 | 150.7 | 18.2 | 32.9 | 13.3 |
| 2 2 2 | 1.8723 | 48.59 | 8 | 49.4 | 3.8 | 13.0 | 4.0 |
| 1 5 3 | 1.8714 | 48.61 | 8 | 117.2 | 21.6 | 30.1 | 21.9 |
| 0 8 3 | 1.8456 | 49.34 | 4 | 47.0 | 1.7 | 9.0 | 1.0 |
| 0 14 1 | 1.8230 | 49.99 | 4 | 16.3 | 0.2 | 11.5 | 1.5 |
| 2 4 2 | 1.8188 | 50.11 | 8 | 40.4 | 2.4 | 12.3 | 3.5 |
| 2 8 1 | 1.8169 | 50.17 | 8 | 47.5 | 3.3 | 9.3 | 2.0 |
| 1 11 2 | 1.7981 | 50.73 | 8 | 1.8 | 0.0 | 11.8 | 3.1 |
| 1 13 1 | 1.7963 | 50.79 | 8 | 142.8 | 29.0 | 39.6 | 35.1 |
| 1 7 3 | 1.7688 | 51.63 | 8 | 47.7 | 3.1 | 14.2 | 4.4 |
| 2 6 2 | 1.7389 | 52.59 | 8 | 28.6 | 1.1 | 11.0 | 2.5 |
| 0 10 3 | 1.7033 | 53.78 | 4 | 39.2 | 1.0 | 10.8 | 1.2 |
| 2 10 1 | 1.6806 | 54.56 | 8 | 37.8 | 1.7 | 10.3 | 2.1 |
| 0 0 4 | 1.6660 | 55.08 | 2 | 248.7 | 18.3 | 80.6 | 31.9 |
| 0 16 0 | 1.6584 | 55.35 | 2 | 155.8 | 7.1 | 53.2 | 13.8 |
| 1 15 0 | 1.6508 | 55.63 | 4 | 80.8 | 3.8 | 3.7 | 0.1 |
| 0 14 2 | 1.6474 | 55.75 | 4 | 42.7 | 1.0 | 8.2 | 0.7 |
| 2 8 2 | 1.6429 | 55.92 | 8 | 210.6 | 50.7 | 70.2 | 94.4 |
| 1 15 1 | 1.6024 | 57.47 | 8 | 92.3 | 9.1 | 26.5 | 12.9 |
| 2 12 0 | 1.5931 | 57.83 | 4 | 47.3 | 1.2 | 12.4 | 1.4 |
| 0 12 3 | 1.5671 | 58.88 | 4 | 118.5 | 7.1 | 1.8 | 0.0 |
| 1 1 4 | 1.5635 | 59.03 | 8 | 65.4 | 4.3 | 6.6 | 0.8 |
| 2 4 3 | 1.5525 | 59.49 | 8 | 62.5 | 3.9 | 15.8 | 4.4 |
| 2 12 1 | 1.5494 | 59.62 | 8 | 115.3 | 13.2 | 0.4 | 0.0 |
| 1 3 4 | 1.5422 | 59.93 | 8 | 51.5 | 2.6 | 3.5 | 0.2 |
| 1 11 3 | 1.5396 | 60.04 | 8 | 43.2 | 1.8 | 5.6 | 0.5 |
| 3 1 0 | 1.5289 | 60.51 | 4 | 66.7 | 2.1 | 5.7 | 0.3 |
| 3 3 0 | 1.5090 | 61.39 | 4 | 49.9 | 1.2 | 3.1 | 0.1 |
| 1 5 4 | 1.5021 | 61.70 | 8 | 72.3 | 4.8 | 13.9 | 3.2 |
| 0 8 4 | 1.4887 | 62.32 | 4 | 130.0 | 7.6 | 31.0 | 7.8 |
| 0 16 2 | 1.4847 | 62.51 | 4 | 78.0 | 2.7 | 14.6 | 1.7 |
| 1 15 2 | 1.4792 | 62.76 | 8 | 125.4 | 13.9 | 31.8 | 16.3 |
| 1 17 0 | 1.4779 | 62.83 | 4 | 13.6 | 0.1 | 24.8 | 5.0 |
| 0 18 0 | 1.4741 | 63.01 | 2 | 44.3 | 0.4 | 26.2 | 2.8 |
| 3 3 1 | 1.4717 | 63.12 | 8 | 46.1 | 1.9 | 9.8 | 1.5 |
| 3 5 0 | 1.4714 | 63.14 | 4 | 70.1 | 2.1 | 13.4 | 1.4 |
| 2 14 0 | 1.4619 | 63.59 | 4 | 58.3 | 1.5 | 18.5 | 2.7 |
| 1 7 4 | 1.4475 | 64.30 | 8 | 150.7 | 19.0 | 36.7 | 20.9 |
| 1 17 1 | 1.4428 | 64.54 | 8 | 60.0 | 3.0 | 14.1 | 3.1 |
| 2 8 3 | 1.4388 | 64.74 | 8 | 41.1 | 1.4 | 8.8 | 1.2 |
| 3 5 1 | 1.4368 | 64.84 | 8 | 97.8 | 7.9 | 27.9 | 12.0 |
| 1 13 3 | 1.4285 | 65.27 | 8 | 121.1 | 11.9 | 36.8 | 20.6 |
| 2 14 1 | 1.4280 | 65.29 | 8 | 12.6 | 0.1 | 10.9 | 1.8 |
| 3 7 0 | 1.4199 | 65.71 | 4 | 149.3 | 8.9 | 36.7 | 10.1 |
| 3 1 2 | 1.3896 | 67.33 | 8 | 111.1 | 9.4 | 23.1 | 7.8 |
| 3 7 1 | 1.3888 | 67.38 | 8 | 40.3 | 1.2 | 14.0 | 2.9 |
| 1 9 4 | 1.3831 | 67.69 | 8 | 61.0 | 2.8 | 6.4 | 0.6 |
| 3 3 2 | 1.3746 | 68.16 | 8 | 54.9 | 2.2 | 7.7 | 0.9 |
| 2 10 3 | 1.3682 | 68.53 | 8 | 33.7 | 0.8 | 10.4 | 1.5 |
| 3 9 0 | 1.3590 | 69.06 | 4 | 59.6 | 1.3 | 6.1 | 0.3 |
| 1 17 2 | 1.3510 | 69.53 | 8 | 63.7 | 2.9 | 6.4 | 0.6 |
| 2 0 4 | 1.3486 | 69.66 | 4 | 211.4 | 15.8 | 76.8 | 41.0 |
| 3 5 2 | 1.3460 | 69.82 | 8 | 57.7 | 2.3 | 7.9 | 0.9 |
| 2 16 0 | 1.3446 | 69.90 | 4 | 130.5 | 6.0 | 50.3 | 17.5 |

## Limits

As a test, six supercells were drawn from the harmonic phonons' own distribution of displacements, with zero-point motion. This is the rms force that the harmonic constants miss in them, as a share of the whole, at the first of 100, 300 and 600 K where it passes 40%. The test's supercell is smaller than the phonons', and has harmonic constants of its own. A large share need not shift an element's mean frequency much.

| T (K) | All atoms of F1 | F | Na | Sr | Te |
| --- | --- | --- | --- | --- | --- |
| 600 | 44% | 47% | 46% | 32% | 41% |

Texture, absorption, anomalous scattering and diffuse scattering are left out. Each ordering is periodic, so lines that come only from its order would be weaker, broader or absent in a disordered sample. In F1 44% of the rms force at 600 K isn't harmonic, so its values at that temperature and above are rough. No separate long-range electric term is added to the phonons, so the splitting of longitudinal from transverse optical modes is missing at Γ and rough near it.
